# Thermal conductivity of the lattice: CsRbAgBrF2, polymorph F1

The DFT runs are in VASP (r²SCAN+rVV10).

The nominal charges in CsRbAgBrF2 are Cs +1, Rb +1, Ag +1, Br -1 and F -1.

The phonons here are calculated in the learned interatomic potential that was used for the structure search.

Phonons carry heat in two ways. Each mode travels as a particle until it is scattered, which gives κ = Σ c·v·v·τ/V from its heat capacity c, group velocity v and lifetime τ. Where branches lie closer together than their widths, heat also passes between them like a wave. That second part, the coherence, comes from the terms of the Green–Kubo formula that join two different branches at one wave vector, each weighted by a Lorentzian of their difference in frequency with the sum of their widths. It is negligible in simple crystals, but its share grows with temperature, and it can dominate in large or soft cells. Both need the modes' widths, and so the cubic part of the energy.

Polymorph F1's values are those of ordering S1 (Pmmn, 12 atoms) alone. It stands for 97% of the weight at 300 K, which is its own and that of any other orderings that weren't calculated and are assigned to it. It is periodic, so disorder among the sites isn't included.

## Polymorph F1

The structure (12 atoms in the primitive cell) is at rest in the potential, and its harmonic constants come from a supercell of 240 atoms.

### How anharmonic it is

Six supercells were drawn at each temperature from the harmonic phonons' own distribution of displacements, with zero-point motion and without modes under 0.3 THz. The measure is the rms of the force that the harmonic constants miss, over the rms of the whole force. Perturbation theory is taken here to be rough where that passes 0.4.

| T (K) | All atoms | F | Br | Rb | Ag | Cs |
| --- | --- | --- | --- | --- | --- | --- |
| 100 | 0.280 | 0.268 | 0.217 | 0.279 | 0.344 | 0.269 |
| 300 | 0.452 | 0.473 | 0.386 | 0.451 | 0.472 | 0.455 |
| 600 | 0.551 | 0.563 | 0.530 | 0.533 | 0.568 | 0.548 |

### Third-order force constants

Each atom of the primitive cell was moved by ±0.03 Å along each axis, together with each atom within 6.77 Å of it, in a supercell of 120 atoms. That took 23,184 supercells. From the force F on a third atom, Φ = −[F(+,+) − F(+,−) − F(−,+) + F(−,−)]/(4h²), where h is the step. The constants were kept for the 18,696 ordered sets of three atoms, the first in the primitive cell, that all lie within that range of one another. They should not depend on the order of the three, and averaging over the orders changed them by 1.44%. They should also sum to zero over any one atom, since moving the whole crystal costs nothing. The cut-off breaks that rule slightly, and restoring it changed them by 0.74%.

### Widths

A mode decays into two others, or merges with one, at a rate given by the golden rule, and its width is that rate over 2π. The sum runs over a mesh of 756 wave vectors, of which 160 are distinct, with tetrahedra for the conservation of energy. Natural isotopes add a width that doesn't depend on temperature. Widths here are full widths in THz, and a lifetime is τ = 1/(2π × width). These are the optical modes at Γ. The rule fails for a mode that is wider than its frequency, and overstates the isotopes' width in a flat branch. No separate long-range electric term is added to the phonons, so the splitting of longitudinal from transverse optical modes is missing at Γ and rough near it.

| Mode | THz | Width at 100 K | 300 K | 600 K | From isotopes | Lifetime at 300 K (ps) |
| --- | --- | --- | --- | --- | --- | --- |
| 4 | 1.01 | 0.0294 | 0.1163 | 0.2405 | 0.0001 | 1.37 |
| 5 | 1.12 | 0.0230 | 0.0760 | 0.1539 | 0.0002 | 2.09 |
| 6 | 1.26 | 0.0110 | 0.0399 | 0.0815 | 0.0001 | 3.98 |
| 7 | 1.39 | 0.0122 | 0.0426 | 0.0865 | 0.0000 | 3.74 |
| 8 | 1.57 | 0.0105 | 0.0344 | 0.0695 | 0.0001 | 4.61 |
| 9 | 1.58 | 0.0068 | 0.0288 | 0.0603 | 0.0002 | 5.47 |
| 10 | 1.65 | 0.0235 | 0.0773 | 0.1561 | 0.0000 | 2.06 |
| 11 | 1.77 | 0.0397 | 0.1429 | 0.2913 | 0.0002 | 1.11 |
| 12 | 1.87 | 0.0651 | 0.3091 | 0.6542 | 0.0002 | 0.515 |
| 13 | 2.06 | 0.0199 | 0.0628 | 0.1263 | 0.0001 | 2.53 |
| 14 | 2.12 | 0.0426 | 0.1393 | 0.2811 | 0.0000 | 1.14 |
| 15 | 2.13 | 0.0311 | 0.1062 | 0.2152 | 0.0005 | 1.49 |
| 16 | 2.14 | 0.0288 | 0.0871 | 0.1743 | 0.0003 | 1.82 |
| 17 | 2.24 | 0.0580 | 0.1835 | 0.3692 | 0.0001 | 0.867 |
| 18 | 2.91 | 0.0239 | 0.0769 | 0.1553 | 0.0052 | 1.94 |
| 19 | 3.00 | 0.0616 | 0.1945 | 0.3917 | 0.0016 | 0.812 |
| 20 | 3.15 | 0.1396 | 0.4431 | 0.8918 | 0.0006 | 0.359 |
| 21 | 3.51 | 0.1621 | 0.5347 | 1.0801 | 0.0000 | 0.298 |
| 22 | 3.61 | 0.1686 | 0.5349 | 1.0765 | 0.0000 | 0.298 |
| 23 | 3.68 | 0.1438 | 0.4636 | 0.9347 | 0.0001 | 0.343 |
| 24 | 3.91 | 0.1678 | 0.5149 | 1.0329 | 0.0000 | 0.309 |
| 25 | 3.98 | 0.2470 | 0.7891 | 1.5895 | 0.0002 | 0.202 |
| 26 | 4.00 | 0.2197 | 0.7034 | 1.4175 | 0.0001 | 0.226 |
| 27 | 4.04 | 0.0819 | 0.2526 | 0.5068 | 0.0020 | 0.625 |
| 28 | 4.25 | 0.1067 | 0.3186 | 0.6374 | 0.0013 | 0.498 |
| 29 | 5.09 | 0.0992 | 0.2833 | 0.5643 | 0.0028 | 0.556 |
| 30 | 5.17 | 0.1116 | 0.3155 | 0.6273 | 0.0086 | 0.491 |
| 31 | 5.76 | 0.4843 | 1.3758 | 2.7387 | 0.0000 | 0.116 |
| 32 | 6.14 | 0.4566 | 1.2209 | 2.4128 | 0.0000 | 0.130 |
| 33 | 6.80 | 0.6368 | 2.1235 | 4.3035 | 0.0000 | 0.0749 |
| 34 | 7.02 | 0.6719 | 2.3069 | 4.6882 | 0.0000 | 0.0690 |
| 35 | 9.05 | 1.4384 | 3.6556 | 7.1703 | 0.0000 | 0.0435 |
| 36 | 9.30 | 0.7278 | 1.8322 | 3.5891 | 0.0000 | 0.0869 |

Over the whole mesh at 300 K, with the branches numbered by frequency and the means weighted by heat capacity:

| Branch | Mean THz | Heat capacity (kJ/(m³ K)) | Mean speed (km/s) | Mean width (THz) | Particle conductivity (mW/(m K)) |
| --- | --- | --- | --- | --- | --- |
| 1 | 0.82 | 46.1 | 0.850 | 0.0469 | 79.9 |
| 2 | 0.92 | 46.1 | 0.839 | 0.0519 | 80.6 |
| 3 | 1.08 | 46.0 | 0.829 | 0.0562 | 81.6 |
| 4 | 1.17 | 46.1 | 0.551 | 0.0635 | 17.3 |
| 5 | 1.29 | 46.1 | 0.456 | 0.0671 | 12.8 |
| 6 | 1.35 | 46.0 | 0.411 | 0.0689 | 9.6 |
| 7 | 1.46 | 46.0 | 0.561 | 0.0538 | 19.2 |
| 8 | 1.55 | 46.0 | 0.462 | 0.0570 | 14.8 |
| 9 | 1.70 | 45.9 | 0.467 | 0.0710 | 14.3 |
| 10 | 1.76 | 45.9 | 0.433 | 0.0773 | 8.3 |
| 11 | 1.86 | 45.9 | 0.379 | 0.0900 | 5.7 |
| 12 | 1.92 | 45.9 | 0.391 | 0.1212 | 5.1 |
| 13 | 2.02 | 45.8 | 0.380 | 0.1173 | 4.3 |
| 14 | 2.08 | 45.8 | 0.388 | 0.1297 | 3.6 |
| 15 | 2.18 | 45.7 | 0.496 | 0.1193 | 6.1 |
| 16 | 2.33 | 45.7 | 0.714 | 0.1174 | 12.5 |
| 17 | 2.63 | 45.5 | 0.790 | 0.1820 | 12.3 |
| 18 | 2.91 | 45.4 | 0.431 | 0.2058 | 3.9 |
| 19 | 3.07 | 45.3 | 0.460 | 0.2407 | 3.7 |
| 20 | 3.17 | 45.2 | 0.367 | 0.2326 | 2.3 |
| 21 | 3.72 | 44.9 | 0.663 | 0.5238 | 2.4 |
| 22 | 3.78 | 44.8 | 0.646 | 0.5238 | 2.6 |
| 23 | 3.97 | 44.7 | 0.489 | 0.5029 | 1.5 |
| 24 | 4.04 | 44.6 | 0.350 | 0.5004 | 0.8 |
| 25 | 4.22 | 44.5 | 0.534 | 0.3849 | 2.4 |
| 26 | 4.29 | 44.4 | 0.526 | 0.3341 | 2.6 |
| 27 | 4.60 | 44.2 | 0.772 | 0.5195 | 4.1 |
| 28 | 4.79 | 44.0 | 1.085 | 0.7146 | 5.6 |
| 29 | 5.16 | 43.7 | 0.632 | 0.6028 | 1.8 |
| 30 | 5.26 | 43.6 | 0.634 | 0.5204 | 2.0 |
| 31 | 5.54 | 43.3 | 0.766 | 0.7187 | 2.2 |
| 32 | 5.67 | 43.2 | 0.983 | 0.8849 | 3.0 |
| 33 | 7.31 | 41.3 | 1.469 | 2.2143 | 2.8 |
| 34 | 7.44 | 41.1 | 1.466 | 2.0411 | 3.5 |
| 35 | 8.69 | 39.4 | 0.976 | 2.6996 | 0.9 |
| 36 | 8.79 | 39.3 | 1.114 | 2.6062 | 1.2 |

The heat capacity comes to 1.61 MJ/(m³ K), and the last column to 0.437 W/(m K). The mean mode moves at 0.65 km/s and has a width of 0.49 THz, against a mean spacing between branches of 9.36/36 = 0.26 THz. Weighted by the particle conductivity, the median speed is 1.23 km/s, the median lifetime 3.6 ps and the median mean free path 4.2 nm.

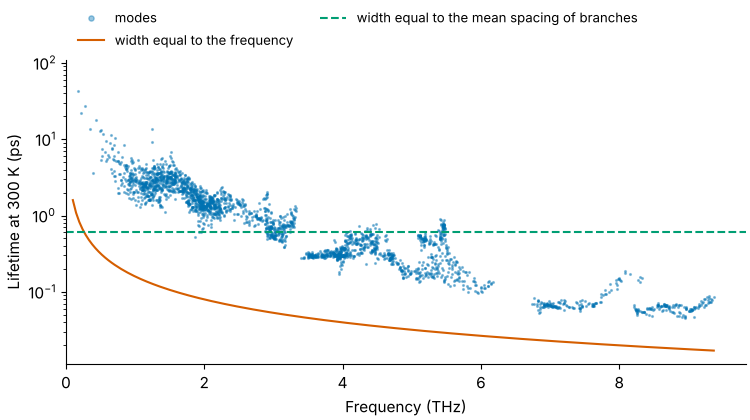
The lifetimes at 300 K of 2,500 modes of F1, picked at random from the mesh's distinct wave vectors. Modes below the dashed line overlap their neighbours, as do some above it where branches crowd. Below the solid line a mode would hardly oscillate, and none of those drawn lies there.

### The conductivity

Conductivities are in W/(m K). x, y and z are the Cartesian axes in which the conventional cell's unit vectors are a = (1.000, 0.000, 0.000), b = (0.000, 1.000, 0.000), c = (0.000, 0.000, 1.000).

| T (K) | xx | yy | zz | yz | xz | xy | Mean as particles | Mean between branches | Mean in total | Width ÷ frequency, capped at 100%, mean by heat capacity |
| --- | --- | --- | --- | --- | --- | --- | --- | --- | --- | --- |
| 50 | 3.945 | 3.494 | 2.944 | 0.000 | 0.000 | 0.000 | 3.413 | 0.048 | 3.461 | 0.8% |
| 100 | 1.732 | 1.596 | 1.215 | 0.000 | 0.000 | 0.000 | 1.415 | 0.099 | 1.515 | 2.7% |
| 150 | 1.166 | 1.100 | 0.813 | 0.000 | 0.000 | 0.000 | 0.901 | 0.126 | 1.026 | 4.6% |
| 200 | 0.909 | 0.867 | 0.641 | 0.000 | 0.000 | 0.000 | 0.664 | 0.141 | 0.805 | 6.5% |
| 300 | 0.666 | 0.638 | 0.488 | 0.000 | 0.000 | 0.000 | 0.437 | 0.160 | 0.597 | 10.1% |
| 400 | 0.550 | 0.523 | 0.419 | 0.000 | 0.000 | 0.000 | 0.327 | 0.171 | 0.497 | 13.7% |
| 500 | 0.481 | 0.454 | 0.381 | 0.000 | 0.000 | 0.000 | 0.261 | 0.178 | 0.439 | 17.3% |
| 600 | 0.436 | 0.408 | 0.358 | 0.000 | 0.000 | 0.000 | 0.217 | 0.183 | 0.400 | 20.8% |
| 750 | 0.391 | 0.360 | 0.335 | 0.000 | 0.000 | 0.000 | 0.174 | 0.189 | 0.362 | 26.1% |
| 900 | 0.361 | 0.327 | 0.320 | 0.000 | 0.000 | 0.000 | 0.145 | 0.192 | 0.336 | 31.1% |

At 300 K the principal values are 0.488, 0.638 and 0.666, and the terms between branches give 27% of the mean. From 300 to 600 K the mean goes as T to the power −0.58, where particles with a classical heat capacity would give −1. The value at 50 K hangs on few modes, and is the least sure.

With the heat capacity C, the mean conductivity gives the diffusivity κ/C, which sets how fast a change of temperature spreads, and the effusivity √(κC), which sets how much heat a surface takes up.

| T (K) | κ (W/(m K)) | C (MJ/(m³ K)) | Diffusivity (mm²/s) | Effusivity (W √s/(m² K)) |
| --- | --- | --- | --- | --- |
| 100 | 1.51 | 1.30 | 1.17 | 1400 |
| 300 | 0.597 | 1.61 | 0.372 | 980 |
| 600 | 0.400 | 1.65 | 0.243 | 810 |

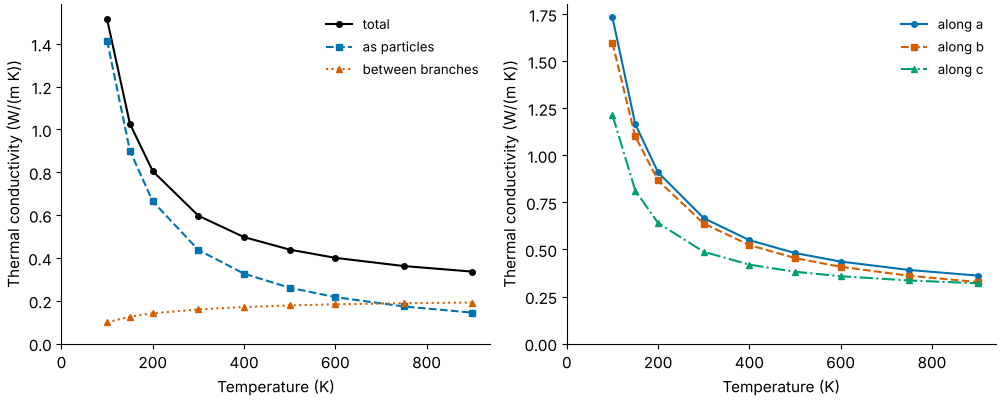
The lattice's thermal conductivity of F1, from the first run (on a mesh, with Lorentzian lines), as the mean over directions with its two parts (left), and in total along the conventional cell's axes (right).

### Which phonons carry it

| Frequency (THz) | Particle conductivity at 300 K (mW/(m K)) |
| --- | --- |
| 0.00 to 0.47 | 58.4 |
| 0.47 to 0.94 | 134.1 |
| 0.94 to 1.41 | 90.8 |
| 1.41 to 1.87 | 60.8 |
| 1.87 to 2.34 | 25.1 |
| 2.34 to 2.81 | 19.5 |
| 2.81 to 3.28 | 9.2 |
| 3.28 to 3.75 | 3.0 |
| 3.75 to 4.22 | 6.3 |
| 4.22 to 4.68 | 8.5 |
| 4.68 to 5.15 | 6.4 |
| 5.15 to 5.62 | 4.7 |
| 5.62 to 6.09 | 2.2 |
| 6.09 to 6.56 | 0.0 |
| 6.56 to 7.03 | 0.7 |
| 7.03 to 7.49 | 2.3 |
| 7.49 to 7.96 | 1.7 |
| 7.96 to 8.43 | 1.8 |
| 8.43 to 8.90 | 1.3 |
| 8.90 to 9.37 | 0.5 |

| Mean free path up to (nm) | Share of the particle conductivity |
| --- | --- |
| 0.12 | 1.0% |
| 0.24 | 4.2% |
| 0.48 | 9.4% |
| 0.96 | 16.7% |
| 1.9 | 33.6% |
| 3.9 | 48.2% |
| 7.7 | 66.3% |
| 15 | 79.7% |
| 31 | 90.6% |

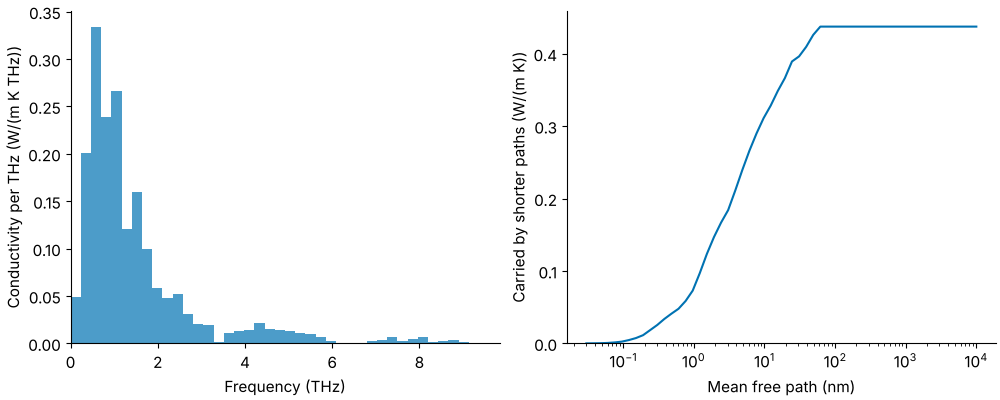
Which phonons of F1 carry the particle part of the conductivity at 300 K, by frequency (left) and accumulated over mean free path (right). Half of it comes from under 1.0 THz, and half from paths shorter than 4.2 nm.

Walls a distance L apart add a rate of about v/L to each mode. This is the mean conductivity with them, taking the terms between branches as unchanged, beside that of an isotopically pure crystal.

| T (K) | Large crystal | L = 10 nm | L = 30 nm | L = 100 nm | L = 1,000 nm | No isotopes |
| --- | --- | --- | --- | --- | --- | --- |
| 100 | 1.51 | 0.700 | 0.980 | 1.24 | 1.47 | 1.52 |
| 300 | 0.597 | 0.447 | 0.516 | 0.563 | 0.593 | 0.598 |
| 600 | 0.400 | 0.349 | 0.376 | 0.391 | 0.399 | 0.401 |

### Convergence

At 300 K, as means over directions in W/(m K):

| Run | Wave vectors | Range of the constants (Å) | As particles | Between branches | Total |
| --- | --- | --- | --- | --- | --- |
| Main | 756 | 6.77 | 0.437 | 0.160 | 0.597 |
| Coarser mesh | 280 | 6.77 | 0.395 | 0.167 | 0.561 |
| Coarser mesh and shorter range | 280 | 5.57 | 0.402 | 0.166 | 0.569 |

The bar below also uses the test against r²SCAN+rVV10 that was made for the thermal expansion, in which the potential's harmonic forces were 0.99 times DFT's, and its anharmonic ones 1.00 times.

The runs' differences give an error bar on the mean at 300 K. Where the finer mesh gives more, what a mesh misses is taken to go as its spacing. The particle part goes as the harmonic constants to the power 3.5, over the square of the cubic ones, and the coherence roughly as the root of the harmonic ones. Scaling each set to match DFT's forces gives the last two rows.

| Source | Arithmetic | Change (W/(m K)) |
| --- | --- | --- |
| Mesh, carried on to an endless one | (0.597 − 0.561)/(∛(756/280) − 1) | 0.092 |
| Range of the constants | 0.569 − 0.561 | 0.008 |
| The potential against DFT, in the particle part | 0.437 × (1.00²/0.99^3.5 − 1) | 0.016 |
| The potential against DFT, in the coherence | 0.160 × (1/√0.99 − 1) | 0.001 |

The root of the sum of their squares is 0.094 W/(m K).

A finite mesh misses the longest sound waves, and relaxation times treat collisions that keep the crystal momentum as if they resisted the flow. Both tend to make the value too low, and leaving out four-phonon scattering and defects makes it too high.

## The polymorph's values

At 300 K the mean is 0.60 ± 0.09 W/(m K). That bar is the mean's alone, and covers the mesh and the range of the third-order constants, and the potential's difference from DFT. It doesn't cover the harmonic supercell's size, four-phonon scattering, the shift of frequencies with temperature or defects, which may matter more.

At 300 K F1 conducts 0.666, 0.638 and 0.488 W/(m K) along its conventional axes a, b and c. Half of its particle part comes from mean free paths under 4.2 nm, and grains of 30 nm would bring the mean down to 0.516 W/(m K).

A screw axis or glide plane pairs bands on the zone's faces. Where the mesh has points there, their heat can be counted as coherence, so that share may be too high and the particle part too low. The total is hardly affected, but the figures for grains and free paths rest on the particle part. In F1 the modes' widths at 300 K average 10% of their frequencies, counting none as over 100%, and modes wider than their frequency hold 0.0% of the heat capacity. The theory takes the widths to be small, so the value is far rougher than its bar. In F1 45% of the rms force at 300 K isn't harmonic, so its values at that temperature and above are rough. No separate long-range electric term is added to the phonons, so the splitting of longitudinal from transverse optical modes is missing at Γ and rough near it. The values are for a perfect crystal, and assume that the phase survives at each temperature.




Further known sources of error: the mesh of k-points or wave vectors.